# The search for the structures of ErCrInO5

The nominal charges in ErCrInO5 are Er +3, Cr +6, In +1 and O -2. A search relaxed 33099 starts, in cells of up to 64 atoms, and found 3126 distinct states, numbered from the lowest. These energies come from a learned interatomic potential, not from DFT, and are for static structures at zero pressure. They are in meV per atom above the lowest state. A structure is given by its space group, its conventional cell in Å and degrees, and one atom of each site, with its Wyckoff position and fractional coordinates. Wave vectors and meshes refer to the primitive cell that was calculated, which isn't always the one printed. An atom's neighbours are those within 1.2 times the distance of its nearest, with each distance scaled by the two atoms' covalent radii, and any within the sum of those radii.

## The course of the search

Of the states, 4 lie within 5 meV/atom of the lowest, 41 within 10, 511 within 25, 1166 within 50 and 1950 within 100. After the first search, 3 more lineages each began from starts of their own, and then all were merged. Before the merger the first search ended at 0.0 meV/atom, and the others at 0.0, +16.7 and 0.0. No start reached the lowest state directly: it came from changing or reordering another. Within 50 meV/atom of it, starts reached 1164 states, 798 of them only once and 105 twice. By the Chao1 estimate about 3000 more in that range were missed.

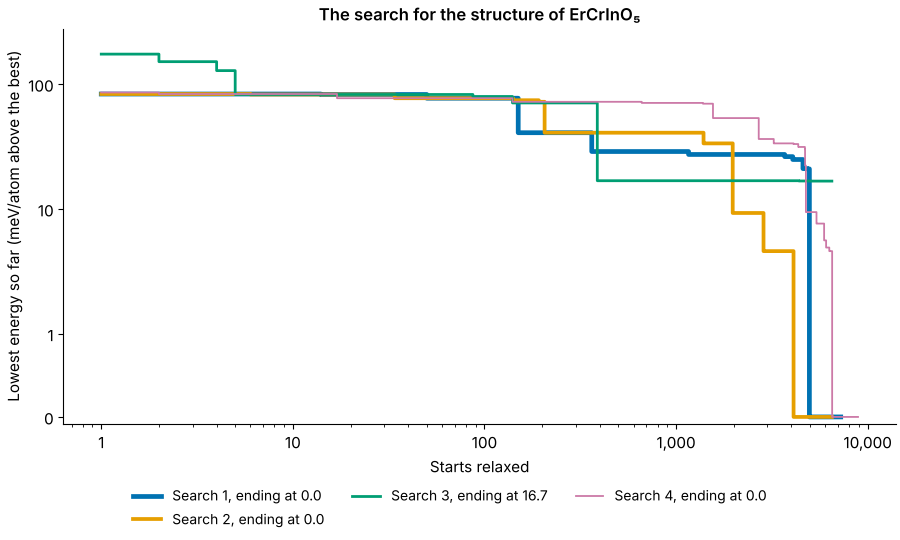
The lowest energy against the number of starts in 4 independent searches, which ended at 0.0, 0.0, 16.7 and 0.0 meV/atom above the lowest state. They were then merged, and 3,960 more starts, not shown, found nothing lower. The energy axis is linear up to 1 meV/atom and logarithmic above.

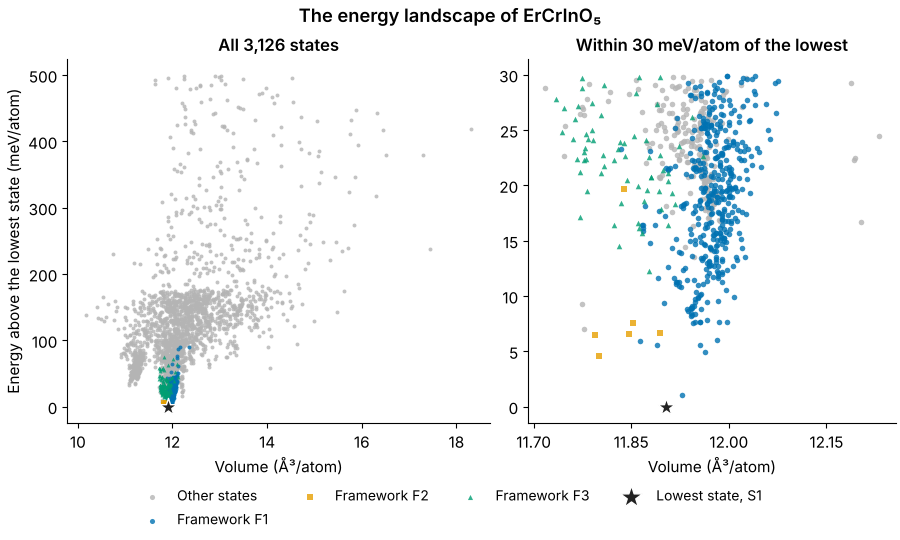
The energy and volume of the 3,126 states that the search relaxed fully, of which 694 lie within 30 meV/atom of the lowest. The lowest, S1, has space group Pmc21 and 11.90 Å³/atom. Only the lower starts were followed to the end, so high states are under-counted. A framework's colour marks any state that loosely matches its geometry, in a cell of any size.

## The low-lying structures

S1, with 32 atoms in the cell that was calculated:
Pmc21; a 5.888, b 7.660, c 8.446, α 90.0, β 90.0, γ 90.0
Er 2b 0.500 0.360 0.166
Er 2b 0.500 0.071 0.848
Cr 4c 0.746 0.718 0.013
In 2a 0.000 0.117 0.154
In 2a 0.000 0.346 0.843
O 2b 0.500 0.878 0.078
O 2a 0.000 0.606 0.922
O 4c 0.268 0.849 0.811
O 2b 0.500 0.577 0.933
O 4c 0.262 0.414 0.685
O 2a 0.000 0.850 0.124
O 4c 0.755 0.223 0.991
Er has 6 or 8 O at 2.20–2.57 Å; Cr has 6 O at 1.77–2.03 Å; In has 5 or 6 O at 2.06–2.38 Å.
Volume 11.90 Å³/atom. Energy 0.0 meV/atom.
By those neighbours, the Er polyhedra share corners and edges with one another and form sheets; the Cr polyhedra share edges with one another and form chains; the In polyhedra share corners and edges with one another and form chains. All the bonds between cations and anions together form a three-dimensional network.

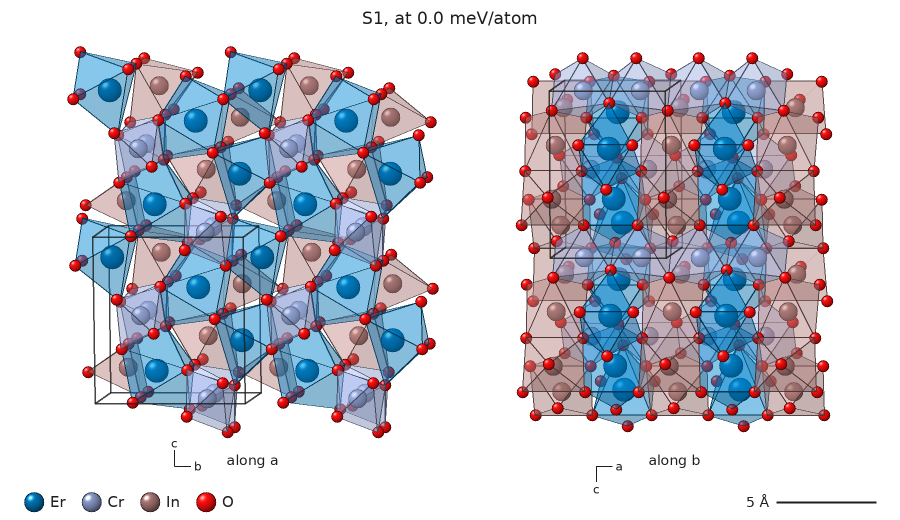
S1, at 0.0 meV/atom, seen along a (left) and along b (right), with its conventional cell outlined. Polyhedra are drawn round Er, Cr and In.

S2, with 64 atoms in the cell that was calculated:
P-1; a 5.878, b 7.684, c 16.903, α 90.3, β 90.2, γ 90.3
Er 2i 0.005 0.662 0.074
Er 2i 0.002 0.104 0.171
Er 2i 0.994 0.372 0.415
Er 2i 0.996 0.806 0.325
Cr 2i 0.241 0.999 0.497
Cr 2i 0.759 0.459 0.241
Cr 2i 0.254 0.455 0.244
Cr 2i 0.747 0.995 0.000
In 2i 0.498 0.618 0.425
In 2i 0.503 0.089 0.338
In 2i 0.500 0.857 0.181
In 2i 0.495 0.391 0.079
O 2i 0.256 0.968 0.260
O 2i 0.746 0.502 0.500
O 2i 0.220 0.339 0.152
O 2i 0.771 0.891 0.101
O 2i 0.759 0.154 0.416
O 2i 0.234 0.590 0.341
O 2i 0.760 0.583 0.342
O 2i 0.255 0.162 0.422
O 2i 0.003 0.314 0.282
O 2i 0.008 0.863 0.454
O 2i 0.231 0.890 0.101
O 2i 0.751 0.318 0.158
O 2i 0.995 0.152 0.032
O 2i 0.993 0.616 0.209
O 2i 0.504 0.589 0.187
O 2i 0.490 0.139 0.033
O 2i 0.744 0.967 0.258
O 2i 0.251 0.501 0.997
O 2i 0.494 0.338 0.285
O 2i 0.500 0.887 0.439
Er has 6 to 8 O at 2.17–2.52 Å; Cr has 6 O at 1.78–2.07 Å; In has 5 or 6 O at 2.06–2.37 Å.
Volume 11.93 Å³/atom. Energy +1.0 meV/atom.
By those neighbours, the Er polyhedra share corners and edges with one another and form sheets; the Cr polyhedra share edges with one another and form chains; the In polyhedra share corners and edges with one another and form chains. All the bonds between cations and anions together form a three-dimensional network.

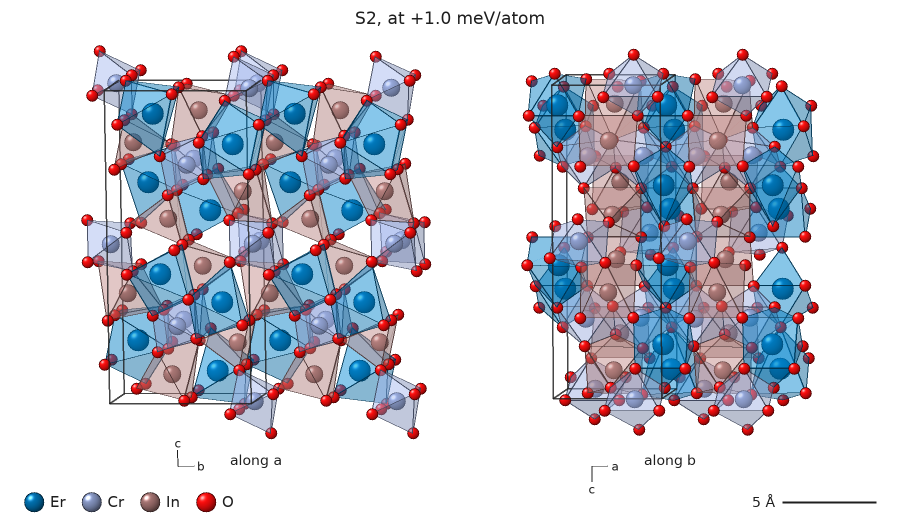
S2, at +1.0 meV/atom, seen along a (left) and along b (right), with its conventional cell outlined. Polyhedra are drawn round Er, Cr and In.

S3, with 32 atoms in the cell that was calculated:
P-1; a 5.891, b 7.538, c 8.505, α 90.8, β 90.6, γ 90.5
Er 2i 0.013 0.151 0.654
Er 2i 0.994 0.373 0.170
Cr 2i 0.748 0.494 0.502
Cr 2i 0.759 0.993 0.996
In 2i 0.503 0.379 0.851
In 2i 0.492 0.897 0.665
O 2i 0.996 0.658 0.563
O 2i 0.020 0.853 0.076
O 2i 0.255 0.503 0.997
O 2i 0.744 0.999 0.514
O 2i 0.224 0.609 0.304
O 2i 0.769 0.613 0.305
O 2i 0.265 0.167 0.160
O 2i 0.796 0.118 0.199
O 2i 0.503 0.111 0.886
O 2i 0.509 0.362 0.424
Er has 6 or 8 O at 2.21–2.67 Å (uncounted ones from 2.65); Cr has 6 O at 1.79–2.01 Å; In has 5 or 6 O at 2.05–2.46 Å.
Volume 11.80 Å³/atom. Energy +4.6 meV/atom.
By those neighbours, the Er polyhedra share corners and edges with one another and form sheets; the Cr polyhedra share edges with one another and form chains; the In polyhedra share corners and edges with one another and form chains. All the bonds between cations and anions together form a three-dimensional network.

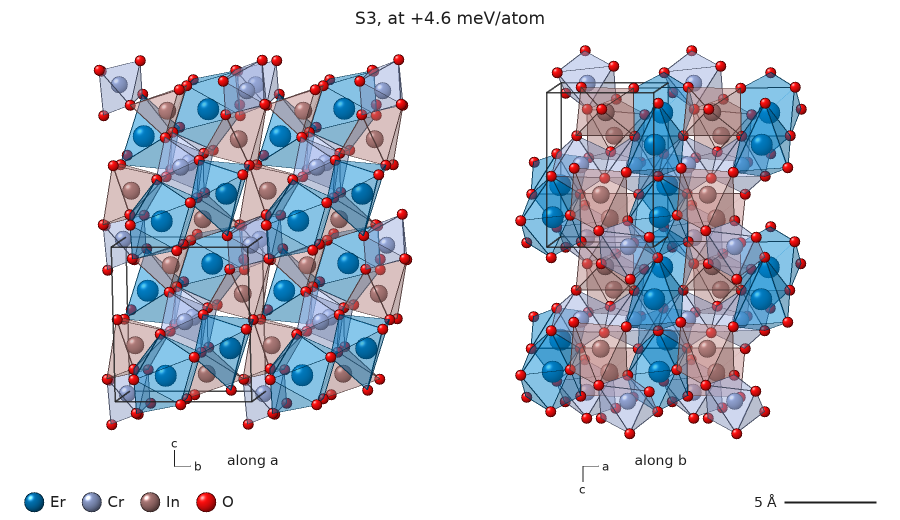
S3, at +4.6 meV/atom, seen along a (left) and along b (right), with its conventional cell outlined. Polyhedra are drawn round Er, Cr and In.

S4, with 64 atoms in the cell that was calculated:
P1; a 5.862, b 7.747, c 16.862, α 90.0, β 90.1, γ 90.3
Er 0.005 0.666 0.074
Er 0.003 0.105 0.173
Er 0.997 0.371 0.414
Er 0.999 0.802 0.324
Er 0.005 0.616 0.586
Er 0.000 0.335 0.929
Er 0.002 0.908 0.828
Er 0.498 0.907 0.661
Cr 0.244 0.994 0.498
Cr 0.759 0.458 0.242
Cr 0.256 0.454 0.245
Cr 0.748 0.997 0.001
Cr 0.255 0.005 0.001
Cr 0.754 0.547 0.759
Cr 0.247 0.547 0.760
Cr 0.766 0.999 0.504
In 0.500 0.618 0.427
In 0.504 0.089 0.340
In 0.502 0.856 0.183
In 0.498 0.392 0.079
In 0.001 0.201 0.678
In 0.504 0.614 0.922
In 0.502 0.153 0.818
In 0.502 0.374 0.578
O 0.258 0.968 0.261
O 0.745 0.493 0.501
O 0.226 0.336 0.153
O 0.773 0.893 0.102
O 0.760 0.154 0.419
O 0.238 0.587 0.342
O 0.761 0.582 0.342
O 0.255 0.162 0.424
O 0.004 0.313 0.282
O 0.009 0.869 0.450
O 0.233 0.890 0.102
O 0.756 0.320 0.157
O 0.997 0.151 0.033
O 0.997 0.614 0.209
O 0.505 0.589 0.187
O 0.491 0.141 0.033
O 0.746 0.968 0.260
O 0.252 0.504 0.999
O 0.498 0.337 0.285
O 0.501 0.886 0.438
O 0.249 0.047 0.740
O 0.751 0.502 0.001
O 0.237 0.406 0.661
O 0.747 0.824 0.573
O 0.769 0.112 0.900
O 0.252 0.693 0.841
O 0.762 0.687 0.843
O 0.234 0.110 0.899
O 0.003 0.398 0.797
O 0.007 0.851 0.968
O 0.245 0.831 0.578
O 0.767 0.404 0.661
O 0.996 0.124 0.554
O 0.001 0.687 0.717
O 0.504 0.648 0.710
O 0.503 0.107 0.561
O 0.754 0.045 0.740
O 0.256 0.492 0.501
O 0.501 0.418 0.818
O 0.511 0.862 0.970
Er has 6 to 8 O at 2.11–2.53 Å; Cr has 6 O at 1.78–2.10 Å; In has 5 or 6 O at 2.05–2.51 Å.
Volume 11.96 Å³/atom. Energy +4.9 meV/atom.
By those neighbours, the Er polyhedra share corners and edges with one another and form a three-dimensional network; the Cr polyhedra share edges with one another and form chains; the In polyhedra share corners and edges with one another and form sheets. All the bonds between cations and anions together form a three-dimensional network.

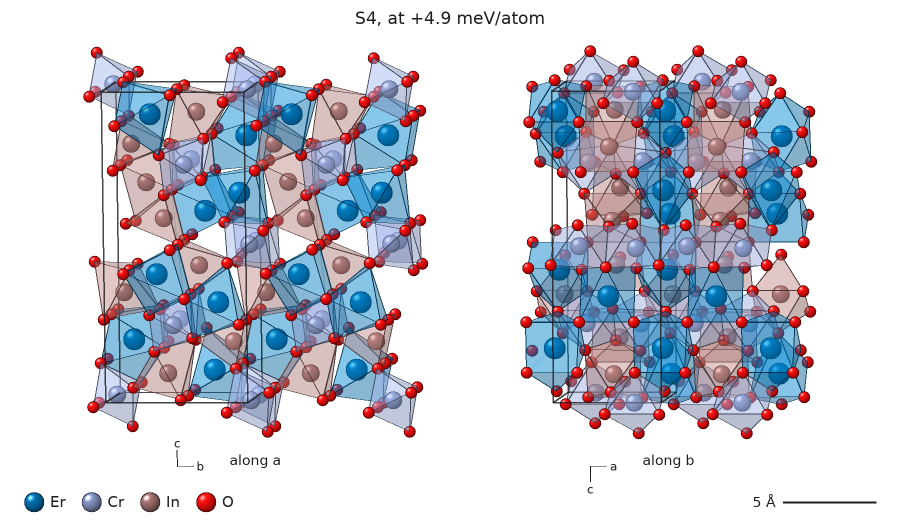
S4, at +4.9 meV/atom, seen along a (left) and along b (right), with its conventional cell outlined. Polyhedra are drawn round Er, Cr and In.

S5, with 64 atoms in the cell that was calculated:
P1; a 5.865, b 7.740, c 16.856, α 90.1, β 90.1, γ 90.2
Er 0.935 0.008 0.449
Er 0.934 0.245 0.203
Er 0.932 0.677 0.304
Er 0.433 0.434 0.719
Er 0.933 0.440 0.548
Er 0.934 0.958 0.962
Er 0.933 0.144 0.703
Er 0.934 0.713 0.791
Cr 0.685 0.890 0.134
Cr 0.680 0.339 0.375
Cr 0.180 0.889 0.135
Cr 0.187 0.346 0.376
Cr 0.688 0.799 0.618
Cr 0.693 0.335 0.882
Cr 0.183 0.797 0.619
Cr 0.173 0.335 0.882
In 0.435 0.954 0.298
In 0.433 0.494 0.193
In 0.934 0.544 0.056
In 0.432 0.732 0.455
In 0.434 0.254 0.039
In 0.434 0.958 0.803
In 0.434 0.715 0.953
In 0.434 0.196 0.558
O 0.170 0.750 0.037
O 0.166 0.232 0.476
O 0.699 0.749 0.037
O 0.703 0.234 0.477
O 0.179 0.029 0.219
O 0.164 0.451 0.273
O 0.698 0.023 0.221
O 0.702 0.454 0.274
O 0.939 0.193 0.343
O 0.935 0.736 0.171
O 0.444 0.203 0.344
O 0.433 0.759 0.192
O 0.683 0.842 0.377
O 0.681 0.382 0.114
O 0.436 0.000 0.088
O 0.423 0.483 0.406
O 0.928 0.492 0.408
O 0.933 0.030 0.094
O 0.186 0.382 0.114
O 0.184 0.844 0.375
O 0.167 0.666 0.531
O 0.188 0.171 0.957
O 0.689 0.659 0.533
O 0.680 0.171 0.957
O 0.171 0.929 0.718
O 0.174 0.499 0.802
O 0.931 0.952 0.584
O 0.693 0.500 0.802
O 0.933 0.201 0.831
O 0.934 0.654 0.659
O 0.433 0.227 0.819
O 0.431 0.687 0.663
O 0.678 0.837 0.877
O 0.682 0.302 0.635
O 0.435 0.929 0.561
O 0.434 0.449 0.941
O 0.934 0.459 0.934
O 0.695 0.927 0.718
O 0.184 0.303 0.634
O 0.189 0.837 0.877
Er has 6 to 8 O at 2.13–2.50 Å; Cr has 6 O at 1.78–2.05 Å; In has 5 or 6 O at 2.06–2.44 Å.
Volume 11.96 Å³/atom. Energy +5.6 meV/atom.
By those neighbours, the Er polyhedra share corners and edges with one another and form a three-dimensional network; the Cr polyhedra share edges with one another and form chains; the In polyhedra share corners and edges with one another and form chains. All the bonds between cations and anions together form a three-dimensional network.

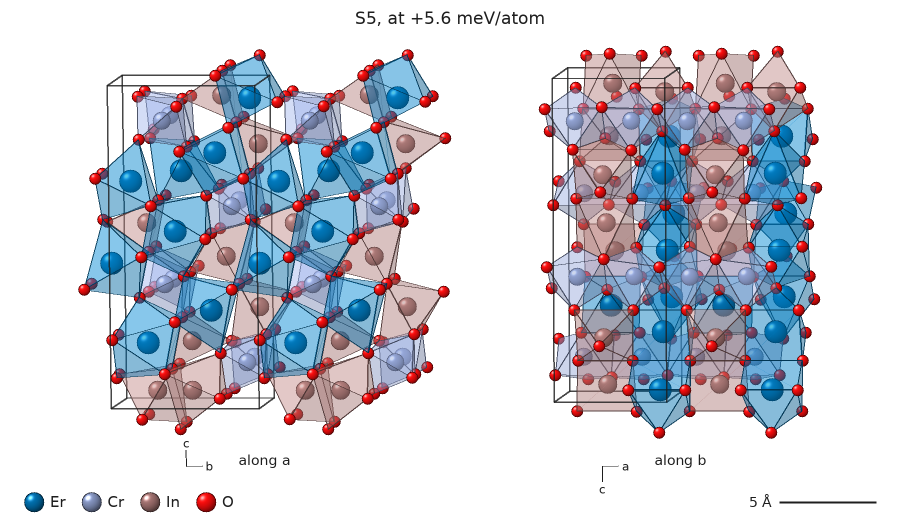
S5, at +5.6 meV/atom, seen along a (left) and along b (right), with its conventional cell outlined. Polyhedra are drawn round Er, Cr and In.

S6, with 64 atoms in the cell that was calculated:
Pnma; a 8.422, b 11.749, c 7.690, α 90.0, β 90.0, γ 90.0
Er 4c 0.336 0.750 0.676
Er 4c 0.153 0.750 0.114
Cr 8d 0.500 0.126 0.974
In 8d 0.846 0.998 0.118
O 8d 0.297 0.861 0.899
O 8d 0.169 0.876 0.336
O 4c 0.079 0.250 0.673
O 8d 0.900 0.006 0.380
O 8d 0.021 0.122 0.022
O 4c 0.066 0.750 0.627
Er has 6 or 8 O at 2.19–2.54 Å; Cr has 6 O at 1.78–1.99 Å; In has 5 O at 2.05–2.19 Å.
Volume 11.89 Å³/atom. Energy +5.6 meV/atom.
By those neighbours, the Er polyhedra share corners and edges with one another and form sheets; the Cr polyhedra share edges with one another and form chains; the In polyhedra share edges with one another and form isolated groups. All the bonds between cations and anions together form a three-dimensional network.

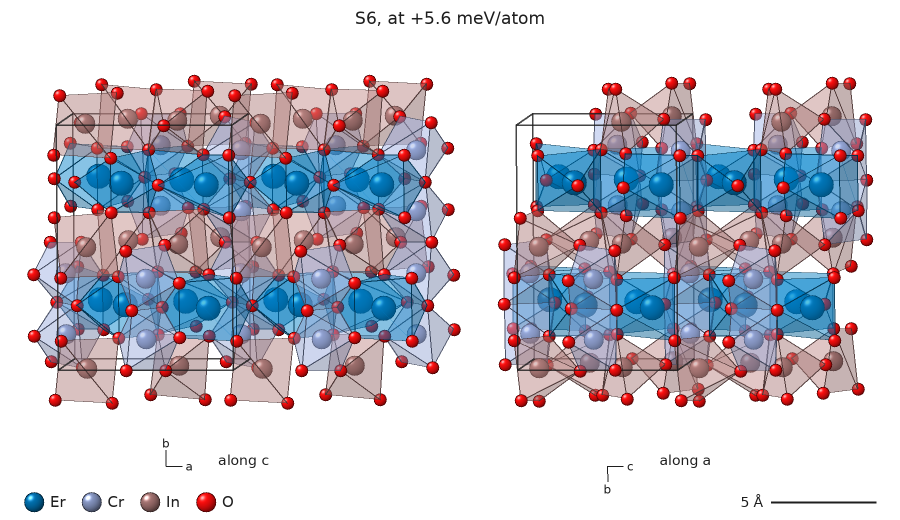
S6, at +5.6 meV/atom, seen along c (left) and along a (right), with its conventional cell outlined. Polyhedra are drawn round Er, Cr and In.

S7, with 64 atoms in the cell that was calculated:
P-1; a 5.886, b 7.599, c 16.977, α 89.8, β 89.8, γ 89.4
Er 2i 0.008 0.850 0.922
Er 2i 0.990 0.129 0.584
Er 2i 0.005 0.385 0.833
Er 2i 0.989 0.676 0.675
Cr 2i 0.241 0.499 0.503
Cr 2i 0.749 0.506 0.999
Cr 2i 0.235 0.024 0.752
Cr 2i 0.741 0.036 0.756
In 2i 0.491 0.110 0.921
In 2i 0.503 0.882 0.575
In 2i 0.501 0.405 0.664
In 2i 0.498 0.632 0.821
O 2i 0.255 0.337 0.579
O 2i 0.227 0.611 0.899
O 2i 0.769 0.357 0.589
O 2i 0.994 0.346 0.970
O 2i 0.982 0.868 0.787
O 2i 0.005 0.175 0.718
O 2i 0.770 0.909 0.654
O 2i 0.755 0.166 0.843
O 2i 0.771 0.612 0.900
O 2i 0.499 0.613 0.559
O 2i 0.491 0.365 0.965
O 2i 0.010 0.642 0.543
O 2i 0.210 0.140 0.850
O 2i 0.243 0.893 0.662
O 2i 0.492 0.902 0.807
O 2i 0.496 0.153 0.712
O 2i 0.254 0.998 0.502
O 2i 0.742 0.520 0.745
O 2i 0.747 0.001 0.996
O 2i 0.253 0.521 0.742
Er has 6 or 8 O at 2.16–2.52 Å; Cr has 6 O at 1.78–2.04 Å; In has 5 or 6 O at 2.06–2.37 Å.
Volume 11.86 Å³/atom. Energy +5.9 meV/atom.
By those neighbours, the Er polyhedra share corners and edges with one another and form sheets; the Cr polyhedra share edges with one another and form chains; the In polyhedra share corners and edges with one another and form isolated groups. All the bonds between cations and anions together form a three-dimensional network.

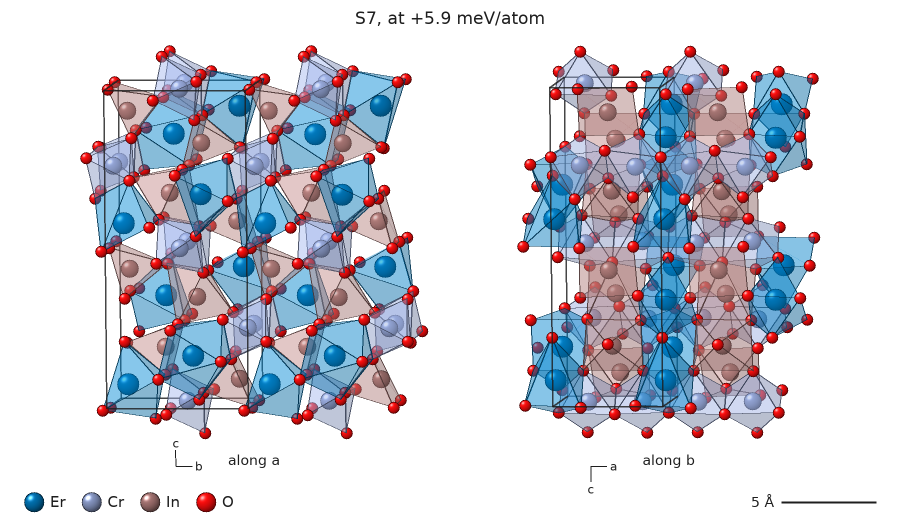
S7, at +5.9 meV/atom, seen along a (left) and along b (right), with its conventional cell outlined. Polyhedra are drawn round Er, Cr and In.

S8, with 64 atoms in the cell that was calculated:
P1; a 5.877, b 7.732, c 16.874, α 90.1, β 90.0, γ 90.0
Er 0.004 0.662 0.070
Er 0.004 0.099 0.167
Er 0.999 0.382 0.411
Er 0.003 0.800 0.319
Er 0.993 0.624 0.585
Er 0.003 0.198 0.675
Er 0.003 0.328 0.926
Er 0.004 0.899 0.828
Cr 0.234 0.002 0.498
Cr 0.756 0.454 0.240
Cr 0.252 0.452 0.240
Cr 0.741 0.991 0.997
Cr 0.247 0.996 0.998
Cr 0.757 0.545 0.755
Cr 0.252 0.547 0.755
Cr 0.752 0.003 0.496
In 0.500 0.621 0.422
In 0.507 0.088 0.333
In 0.501 0.853 0.178
In 0.503 0.382 0.075
In 0.504 0.606 0.920
In 0.501 0.146 0.817
In 0.512 0.910 0.661
In 0.499 0.382 0.574
O 0.260 0.968 0.259
O 0.744 0.499 0.498
O 0.235 0.327 0.152
O 0.773 0.888 0.099
O 0.751 0.164 0.418
O 0.237 0.585 0.340
O 0.766 0.585 0.341
O 0.255 0.159 0.422
O 0.004 0.310 0.281
O 0.998 0.873 0.449
O 0.228 0.883 0.102
O 0.764 0.322 0.155
O 0.990 0.146 0.030
O 0.000 0.610 0.207
O 0.504 0.585 0.186
O 0.501 0.136 0.032
O 0.747 0.964 0.257
O 0.254 0.497 0.997
O 0.500 0.338 0.285
O 0.497 0.889 0.434
O 0.263 0.031 0.734
O 0.752 0.496 0.997
O 0.236 0.414 0.656
O 0.756 0.841 0.578
O 0.770 0.107 0.897
O 0.244 0.678 0.842
O 0.760 0.680 0.840
O 0.230 0.108 0.893
O 0.001 0.390 0.789
O 0.994 0.840 0.964
O 0.256 0.844 0.571
O 0.766 0.415 0.655
O 0.005 0.134 0.546
O 0.004 0.689 0.715
O 0.501 0.660 0.709
O 0.500 0.113 0.558
O 0.748 0.036 0.739
O 0.253 0.503 0.498
O 0.504 0.413 0.810
O 0.512 0.856 0.967
Er has 6 to 8 O at 2.19–2.52 Å; Cr has 6 O at 1.75–2.07 Å; In has 5 or 6 O at 2.03–2.37 Å (uncounted ones from 2.45).
Volume 11.98 Å³/atom. Energy +6.0 meV/atom.
By those neighbours, the Er polyhedra share corners and edges with one another and form sheets; the Cr polyhedra share edges with one another and form chains; the In polyhedra share corners and edges with one another and form isolated groups. All the bonds between cations and anions together form a three-dimensional network.

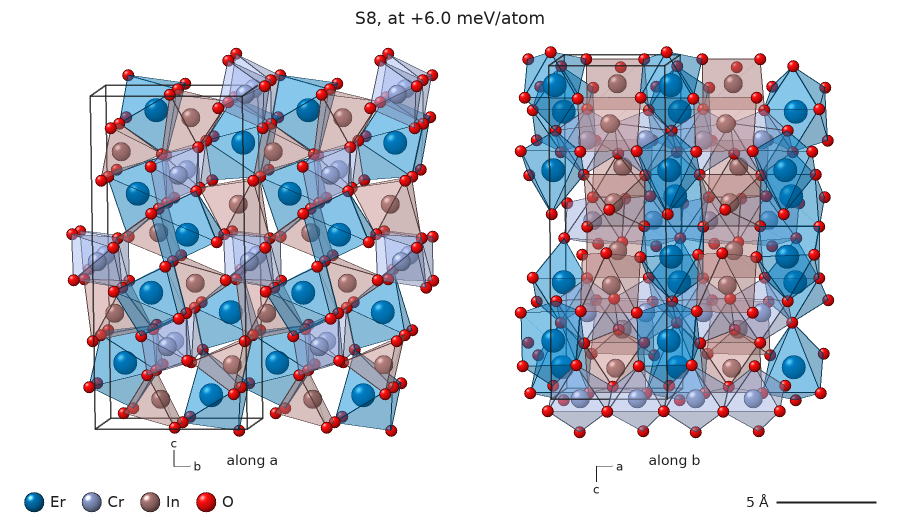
S8, at +6.0 meV/atom, seen along a (left) and along b (right), with its conventional cell outlined. Polyhedra are drawn round Er, Cr and In.

S9, with 64 atoms in the cell that was calculated:
Pc; a 5.895, b 17.022, c 7.523, α 90.0, β 90.6, γ 90.0
Er 2a 0.494 0.043 0.371
Er 2a 0.508 0.708 0.623
Er 2a 0.512 0.797 0.157
Er 2a 0.485 0.543 0.354
Cr 2a 0.252 0.629 0.982
Cr 2a 0.754 0.121 0.020
Cr 2a 0.258 0.875 0.506
Cr 2a 0.739 0.624 0.993
In 2a 0.008 0.050 0.619
In 2a 0.996 0.699 0.378
In 2a 0.994 0.793 0.898
In 2a 0.002 0.544 0.606
O 2a 0.245 0.710 0.834
O 2a 0.285 0.024 0.122
O 2a 0.712 0.722 0.868
O 2a 0.512 0.093 0.853
O 2a 0.493 0.845 0.665
O 2a 0.727 0.776 0.398
O 2a 0.734 0.972 0.635
O 2a 0.997 0.682 0.107
O 2a 0.010 0.078 0.884
O 2a 0.481 0.663 0.142
O 2a 0.265 0.781 0.388
O 2a 0.997 0.837 0.642
O 2a 0.242 0.624 0.489
O 2a 0.757 0.875 0.008
O 2a 0.247 0.868 0.008
O 2a 0.283 0.528 0.108
O 2a 0.511 0.590 0.838
O 2a 0.749 0.459 0.640
O 2a 0.997 0.575 0.872
O 2a 0.752 0.381 0.993
Er has 6 to 8 O at 2.20–2.59 Å; Cr has 6 O at 1.78–2.01 Å; In has 5 or 6 O at 2.05–2.45 Å.
Volume 11.79 Å³/atom. Energy +6.5 meV/atom.
By those neighbours, the Er polyhedra share corners and edges with one another and form sheets; the Cr polyhedra share edges with one another and form chains; the In polyhedra share corners and edges with one another and form isolated groups. All the bonds between cations and anions together form a three-dimensional network.

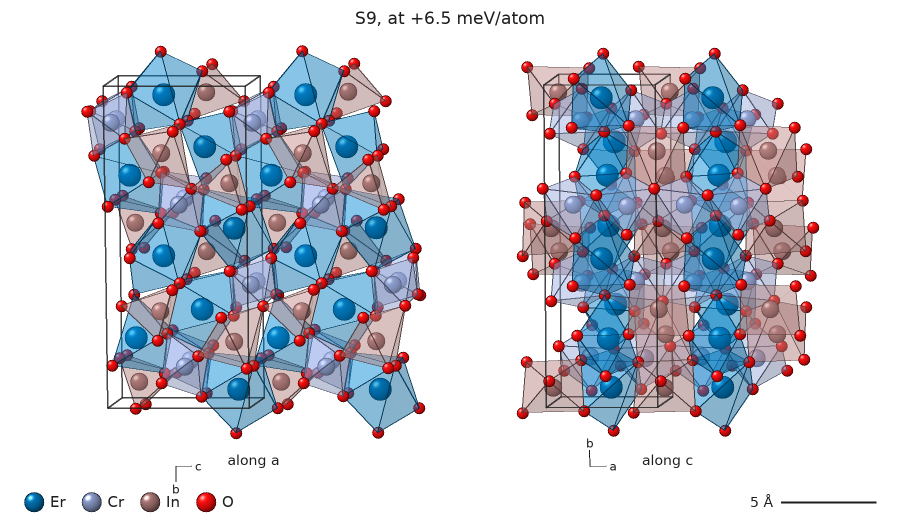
S9, at +6.5 meV/atom, seen along a (left) and along c (right), with its conventional cell outlined. Polyhedra are drawn round Er, Cr and In.

S10, with 32 atoms in the cell that was calculated:
P-1; a 5.882, b 7.590, c 8.494, α 89.0, β 89.5, γ 89.8
Er 2i 0.007 0.657 0.849
Er 2i 0.006 0.126 0.669
Cr 2i 0.747 0.005 0.998
Cr 2i 0.240 0.505 0.496
In 2i 0.506 0.603 0.165
In 2i 0.493 0.124 0.353
O 2i 0.745 0.000 0.498
O 2i 0.255 0.501 0.012
O 2i 0.738 0.334 0.660
O 2i 0.233 0.893 0.804
O 2i 0.223 0.111 0.196
O 2i 0.787 0.628 0.307
O 2i 0.019 0.356 0.420
O 2i 0.996 0.843 0.064
O 2i 0.500 0.609 0.616
O 2i 0.510 0.140 0.928
Er has 6 or 7 O at 2.23–2.51 Å; Cr has 6 O at 1.79–2.01 Å; In has 5 or 6 O at 2.04–2.44 Å.
Volume 11.85 Å³/atom. Energy +6.5 meV/atom.
By those neighbours, the Er polyhedra share corners and edges with one another and form sheets; the Cr polyhedra share edges with one another and form chains; the In polyhedra share corners and edges with one another and form chains. All the bonds between cations and anions together form a three-dimensional network.

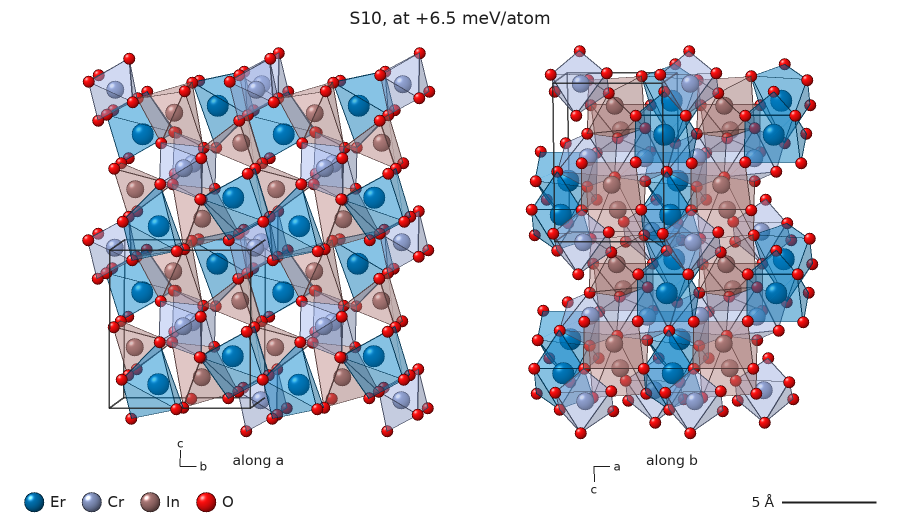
S10, at +6.5 meV/atom, seen along a (left) and along b (right), with its conventional cell outlined. Polyhedra are drawn round Er, Cr and In.

S11, with 64 atoms in the cell that was calculated:
P21; a 7.648, b 11.752, c 8.472, α 90.0, β 91.3, γ 90.0
Er 2a 0.849 0.998 0.351
Er 2a 0.371 0.998 0.174
Er 2a 0.830 0.492 0.354
Er 2a 0.378 0.491 0.164
Cr 2a 0.486 0.368 0.499
Cr 2a 0.003 0.372 0.997
Cr 2a 0.513 0.122 0.504
Cr 2a 0.994 0.112 0.998
In 2a 0.375 0.245 0.852
In 2a 0.897 0.243 0.670
In 2a 0.628 0.245 0.143
In 2a 0.102 0.245 0.337
O 2a 0.613 0.110 0.306
O 2a 0.129 0.102 0.193
O 2a 0.869 0.500 0.087
O 2a 0.157 0.373 0.177
O 2a 0.395 0.108 0.697
O 2a 0.828 0.124 0.845
O 2a 0.385 0.381 0.693
O 2a 0.845 0.370 0.836
O 2a 0.604 0.379 0.303
O 2a 0.110 0.241 0.883
O 2a 0.639 0.243 0.575
O 2a 0.508 0.367 0.993
O 2a 0.995 0.367 0.505
O 2a 0.360 0.246 0.429
O 2a 0.894 0.246 0.120
O 2a 0.004 0.123 0.511
O 2a 0.355 0.994 0.439
O 2a 0.491 0.122 0.006
O 2a 0.852 0.986 0.082
O 2a 0.333 0.495 0.431
Er has 6 or 7 O at 2.19–2.56 Å; Cr has 6 O at 1.80–2.05 Å; In has 5 or 6 O at 2.05–2.41 Å.
Volume 11.89 Å³/atom. Energy +6.6 meV/atom.
By those neighbours, the Er polyhedra share corners and edges with one another and form sheets; the Cr polyhedra share edges with one another and form chains; the In polyhedra share corners and edges with one another and form chains. All the bonds between cations and anions together form a three-dimensional network.

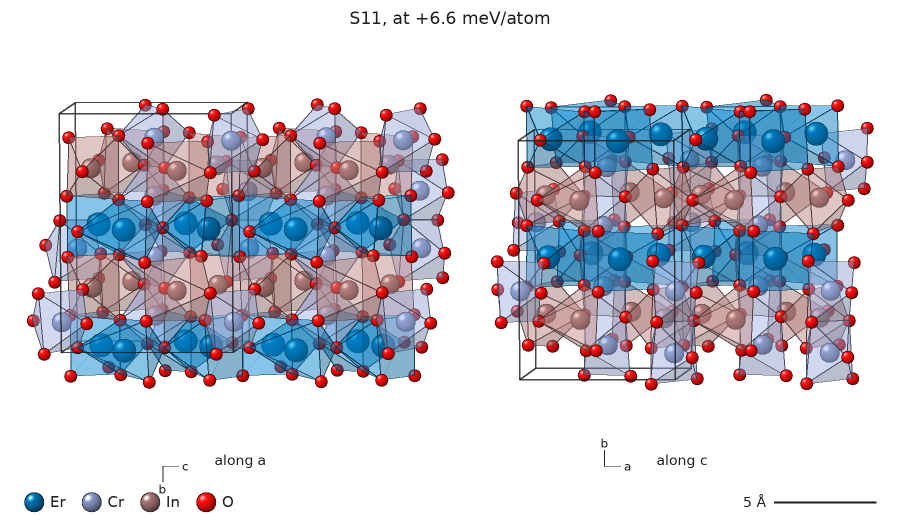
S11, at +6.6 meV/atom, seen along a (left) and along c (right), with its conventional cell outlined. Polyhedra are drawn round Er, Cr and In.

S12, with 32 atoms in the cell that was calculated:
P21/c; a 5.898, b 8.506, c 7.512, α 90.0, β 90.5, γ 90.0
Er 4e 0.512 0.337 0.138
Cr 4e 0.745 0.505 0.507
In 4e 0.994 0.344 0.887
O 4e 0.744 0.679 0.642
O 4e 0.715 0.301 0.386
O 4e 0.486 0.433 0.655
O 4e 0.003 0.599 0.379
O 4e 0.755 0.508 0.000
Er has 7 O at 2.22–2.53 Å; Cr has 6 O at 1.79–1.99 Å; In has 5 O at 2.06–2.16 Å.
Volume 11.78 Å³/atom. Energy +7.0 meV/atom.
By those neighbours, the Er polyhedra share corners and edges with one another and form sheets; the Cr polyhedra share edges with one another and form chains; the In polyhedra share edges with one another and form isolated groups. All the bonds between cations and anions together form a three-dimensional network.

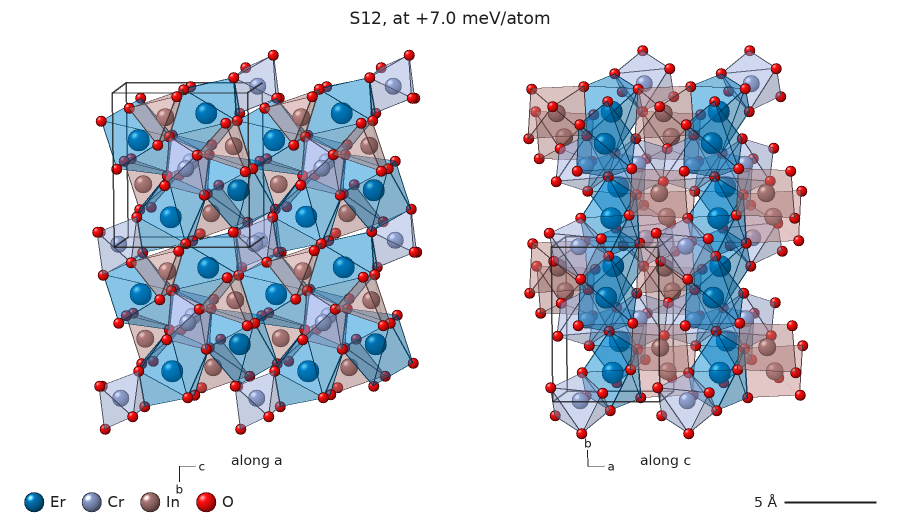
S12, at +7.0 meV/atom, seen along a (left) and along c (right), with its conventional cell outlined. Polyhedra are drawn round Er, Cr and In.

S13, with 64 atoms in the cell that was calculated:
P1; a 5.855, b 7.779, c 16.786, α 90.7, β 90.2, γ 90.2
Er 0.995 0.656 0.073
Er 0.994 0.095 0.173
Er 0.986 0.364 0.415
Er 0.990 0.791 0.322
Er 0.489 0.617 0.436
Er 0.997 0.603 0.588
Er 0.989 0.320 0.929
Er 0.991 0.889 0.826
Cr 0.239 0.987 0.497
Cr 0.751 0.449 0.243
Cr 0.247 0.444 0.246
Cr 0.738 0.985 0.999
Cr 0.246 0.992 0.000
Cr 0.740 0.534 0.759
Cr 0.236 0.531 0.761
Cr 0.759 0.988 0.504
In 0.498 0.083 0.339
In 0.493 0.845 0.182
In 0.489 0.379 0.079
In 0.992 0.185 0.679
In 0.494 0.599 0.923
In 0.491 0.136 0.814
In 0.488 0.890 0.658
In 0.492 0.355 0.580
O 0.249 0.959 0.260
O 0.742 0.473 0.505
O 0.219 0.324 0.154
O 0.763 0.883 0.101
O 0.753 0.148 0.421
O 0.229 0.578 0.343
O 0.751 0.574 0.344
O 0.243 0.154 0.425
O 0.995 0.304 0.282
O 0.003 0.858 0.449
O 0.224 0.880 0.101
O 0.745 0.309 0.158
O 0.987 0.138 0.032
O 0.988 0.603 0.208
O 0.496 0.579 0.188
O 0.481 0.130 0.031
O 0.738 0.959 0.259
O 0.502 0.849 0.969
O 0.489 0.329 0.287
O 0.496 0.890 0.435
O 0.244 0.023 0.735
O 0.741 0.488 0.002
O 0.228 0.391 0.663
O 0.732 0.808 0.570
O 0.759 0.097 0.897
O 0.242 0.677 0.843
O 0.757 0.667 0.846
O 0.223 0.094 0.897
O 0.995 0.382 0.797
O 0.998 0.839 0.967
O 0.253 0.807 0.573
O 0.756 0.387 0.664
O 0.989 0.104 0.557
O 0.990 0.672 0.719
O 0.495 0.642 0.711
O 0.493 0.091 0.563
O 0.736 0.021 0.735
O 0.240 0.469 0.504
O 0.490 0.403 0.817
O 0.242 0.491 0.999
Er has 5 to 8 O at 2.12–2.55 Å; Cr has 6 O at 1.77–2.07 Å; In has 5 or 6 O at 2.07–2.48 Å.
Volume 11.95 Å³/atom. Energy +7.5 meV/atom.
By those neighbours, the Er polyhedra share corners and edges with one another and form a three-dimensional network; the Cr polyhedra share edges with one another and form chains; the In polyhedra share corners and edges with one another and form chains. All the bonds between cations and anions together form a three-dimensional network.

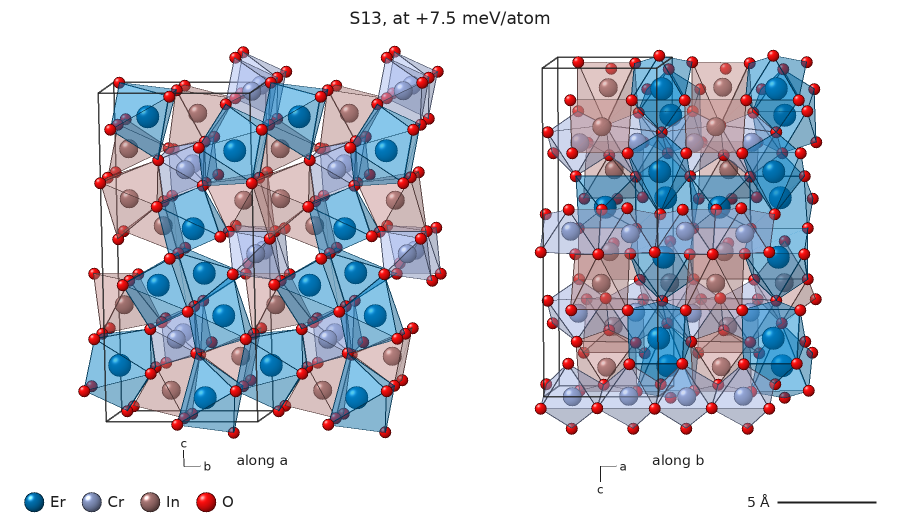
S13, at +7.5 meV/atom, seen along a (left) and along b (right), with its conventional cell outlined. Polyhedra are drawn round Er, Cr and In.

S14, with 64 atoms in the cell that was calculated:
P1; a 7.599, b 8.482, c 11.770, α 89.7, β 89.8, γ 89.1
Er 0.678 0.856 0.994
Er 0.113 0.663 0.996
Er 0.343 0.162 0.493
Er 0.877 0.343 0.492
Er 0.653 0.857 0.498
Er 0.134 0.680 0.499
Er 0.376 0.168 0.997
Er 0.847 0.334 0.997
Cr 0.006 0.008 0.368
Cr 0.501 0.514 0.374
Cr 0.016 0.007 0.119
Cr 0.481 0.511 0.117
Cr 0.028 0.007 0.869
Cr 0.479 0.514 0.873
Cr 0.996 0.008 0.621
Cr 0.508 0.509 0.615
In 0.121 0.358 0.241
In 0.614 0.166 0.248
In 0.876 0.656 0.250
In 0.403 0.842 0.244
In 0.120 0.354 0.744
In 0.616 0.171 0.746
In 0.876 0.652 0.747
In 0.404 0.846 0.744
O 0.906 0.808 0.112
O 0.329 0.673 0.124
O 0.655 0.587 0.486
O 0.351 0.678 0.373
O 0.134 0.197 0.108
O 0.613 0.313 0.108
O 0.107 0.206 0.380
O 0.645 0.323 0.380
O 0.332 0.434 0.996
O 0.887 0.816 0.384
O 0.386 0.401 0.250
O 0.872 0.083 0.236
O 0.010 0.512 0.368
O 0.501 0.003 0.368
O 0.147 0.936 0.253
O 0.610 0.625 0.241
O 0.517 0.995 0.123
O 0.170 0.935 0.999
O 0.844 0.075 0.494
O 0.976 0.495 0.124
O 0.885 0.818 0.614
O 0.384 0.708 0.600
O 0.628 0.585 0.996
O 0.332 0.679 0.869
O 0.114 0.205 0.606
O 0.670 0.352 0.628
O 0.146 0.188 0.875
O 0.613 0.315 0.886
O 0.364 0.430 0.504
O 0.904 0.805 0.882
O 0.383 0.409 0.743
O 0.878 0.093 0.745
O 0.982 0.489 0.868
O 0.517 0.995 0.867
O 0.142 0.924 0.745
O 0.609 0.629 0.749
O 0.504 0.024 0.623
O 0.156 0.946 0.498
O 0.861 0.069 0.990
O 0.009 0.514 0.624
Er has 5 to 8 O at 2.20–2.69 Å (uncounted ones from 2.69); Cr has 6 O at 1.78–2.04 Å; In has 5 or 6 O at 2.05–2.40 Å.
Volume 11.85 Å³/atom. Energy +7.6 meV/atom.
By those neighbours, the Er polyhedra share corners and edges with one another and form sheets; the Cr polyhedra share edges with one another and form chains; the In polyhedra share corners and edges with one another and form isolated groups. All the bonds between cations and anions together form a three-dimensional network.

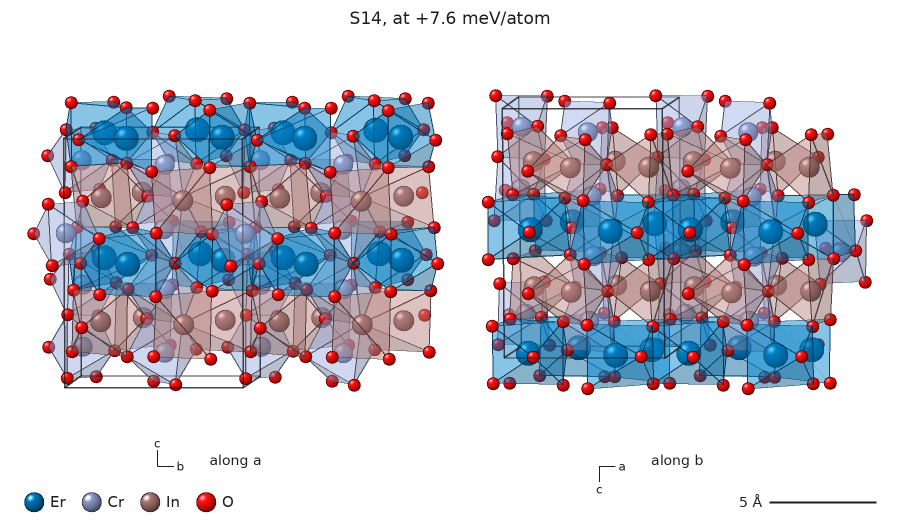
S14, at +7.6 meV/atom, seen along a (left) and along b (right), with its conventional cell outlined. Polyhedra are drawn round Er, Cr and In.

S15, with 64 atoms in the cell that was calculated:
Pm; a 7.722, b 5.883, c 16.833, α 90.0, β 90.5, γ 90.0
Er 1a 0.849 0.000 0.670
Er 1b 0.431 0.500 0.927
Er 1b 0.849 0.500 0.832
Er 1b 0.153 0.500 0.581
Er 1b 0.434 0.500 0.423
Er 1b 0.863 0.500 0.332
Er 1b 0.138 0.500 0.082
Er 1b 0.568 0.500 0.174
Cr 2c 0.790 0.745 0.506
Cr 2c 0.215 0.745 0.757
Cr 2c 0.781 0.747 0.007
Cr 2c 0.219 0.747 0.256
In 1a 0.394 0.000 0.578
In 1a 0.607 0.000 0.825
In 1a 0.147 0.000 0.920
In 1b 0.562 0.500 0.677
In 1a 0.847 0.000 0.172
In 1a 0.382 0.000 0.076
In 1a 0.618 0.000 0.328
In 1a 0.156 0.000 0.423
O 2c 0.649 0.266 0.904
O 2c 0.069 0.252 0.838
O 1b 0.364 0.500 0.794
O 2c 0.933 0.258 0.587
O 2c 0.357 0.269 0.657
O 1b 0.078 0.500 0.713
O 1a 0.119 0.000 0.705
O 1a 0.660 0.000 0.562
O 2c 0.709 0.746 0.743
O 2c 0.273 0.755 0.994
O 1a 0.892 0.000 0.962
O 1a 0.342 0.000 0.816
O 1b 0.920 0.500 0.966
O 1b 0.635 0.500 0.545
O 2c 0.652 0.270 0.406
O 2c 0.091 0.262 0.342
O 1b 0.379 0.500 0.289
O 2c 0.913 0.261 0.093
O 2c 0.348 0.268 0.154
O 1b 0.078 0.500 0.216
O 1a 0.106 0.000 0.211
O 1a 0.648 0.000 0.062
O 2c 0.723 0.756 0.245
O 2c 0.286 0.757 0.495
O 1a 0.895 0.000 0.457
O 1a 0.352 0.000 0.312
O 1b 0.926 0.500 0.463
O 1b 0.622 0.500 0.039
Er has 6 or 8 O at 2.16–2.68 Å; Cr has 6 O at 1.76–2.04 Å; In has 5 or 6 O at 2.05–2.51 Å.
Volume 11.95 Å³/atom. Energy +7.6 meV/atom.
By those neighbours, the Er polyhedra share corners and edges with one another and form a three-dimensional network; the Cr polyhedra share edges with one another and form chains; the In polyhedra share corners and edges with one another and form sheets. All the bonds between cations and anions together form a three-dimensional network.

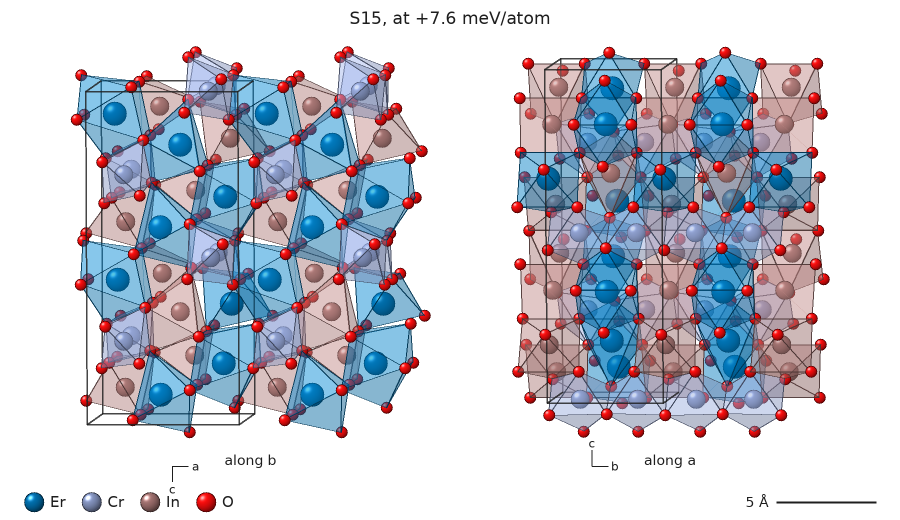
S15, at +7.6 meV/atom, seen along b (left) and along a (right), with its conventional cell outlined. Polyhedra are drawn round Er, Cr and In.

S16, with 64 atoms in the cell that was calculated:
P1; a 5.864, b 7.772, c 16.847, α 89.9, β 89.9, γ 90.0
Er 0.559 0.069 0.287
Er 0.071 0.541 0.039
Er 0.066 0.071 0.455
Er 0.074 0.774 0.212
Er 0.067 0.491 0.556
Er 0.066 0.960 0.946
Er 0.065 0.827 0.698
Er 0.066 0.262 0.796
Cr 0.316 0.161 0.123
Cr 0.313 0.709 0.384
Cr 0.837 0.163 0.126
Cr 0.820 0.710 0.384
Cr 0.329 0.155 0.625
Cr 0.313 0.616 0.868
Cr 0.823 0.160 0.626
Cr 0.816 0.614 0.868
In 0.570 0.537 0.204
In 0.570 0.316 0.444
In 0.569 0.782 0.052
In 0.066 0.364 0.305
In 0.568 0.015 0.806
In 0.566 0.546 0.702
In 0.563 0.249 0.962
In 0.565 0.773 0.547
O 0.816 0.320 0.051
O 0.818 0.853 0.466
O 0.318 0.326 0.047
O 0.317 0.854 0.464
O 0.815 0.994 0.195
O 0.835 0.567 0.286
O 0.312 0.991 0.201
O 0.300 0.567 0.285
O 0.065 0.850 0.341
O 0.065 0.286 0.179
O 0.568 0.808 0.332
O 0.570 0.269 0.186
O 0.316 0.209 0.365
O 0.326 0.655 0.126
O 0.571 0.050 0.061
O 0.565 0.581 0.442
O 0.068 0.562 0.422
O 0.071 0.040 0.073
O 0.815 0.657 0.126
O 0.818 0.206 0.362
O 0.838 0.274 0.521
O 0.831 0.746 0.968
O 0.302 0.271 0.525
O 0.070 0.772 0.835
O 0.841 0.046 0.730
O 0.835 0.491 0.780
O 0.296 0.052 0.727
O 0.569 0.499 0.913
O 0.307 0.485 0.782
O 0.080 0.309 0.658
O 0.565 0.748 0.814
O 0.568 0.300 0.660
O 0.322 0.127 0.885
O 0.318 0.662 0.625
O 0.558 0.020 0.595
O 0.304 0.745 0.969
O 0.065 0.472 0.909
O 0.076 0.006 0.591
O 0.816 0.663 0.624
O 0.809 0.130 0.887
Er has 6 to 8 O at 2.14–2.58 Å; Cr has 5 or 6 O at 1.75–2.04 Å (uncounted ones from 2.10); In has 5 or 6 O at 2.03–2.50 Å (uncounted ones from 2.46).
Volume 12.00 Å³/atom. Energy +7.6 meV/atom.
By those neighbours, the Er polyhedra share corners and edges with one another and form a three-dimensional network; the Cr polyhedra share corners and edges with one another and form chains; the In polyhedra share corners and edges with one another and form chains. All the bonds between cations and anions together form a three-dimensional network.

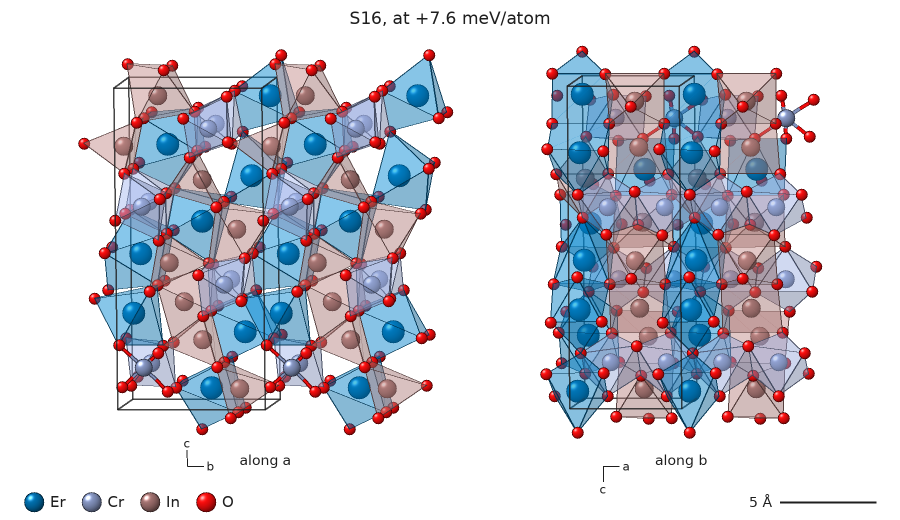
S16, at +7.6 meV/atom, seen along a (left) and along b (right), with its conventional cell outlined. Polyhedra are drawn round Er, Cr and In where four to nine neighbours enclose it.

S17, with 64 atoms in the cell that was calculated:
P1; a 5.869, b 7.735, c 16.858, α 91.2, β 90.0, γ 90.1
Er 0.063 0.942 0.547
Er 0.063 0.233 0.796
Er 0.062 0.649 0.701
Er 0.563 0.445 0.285
Er 0.065 0.496 0.449
Er 0.062 0.956 0.039
Er 0.061 0.167 0.303
Er 0.064 0.720 0.209
Cr 0.311 0.879 0.868
Cr 0.310 0.299 0.620
Cr 0.814 0.879 0.868
Cr 0.816 0.299 0.620
Cr 0.319 0.840 0.377
Cr 0.305 0.338 0.121
Cr 0.810 0.831 0.377
Cr 0.827 0.339 0.121
In 0.562 0.936 0.706
In 0.563 0.477 0.805
In 0.062 0.535 0.945
In 0.562 0.693 0.555
In 0.564 0.249 0.962
In 0.564 0.968 0.194
In 0.562 0.712 0.046
In 0.562 0.232 0.453
O 0.829 0.742 0.965
O 0.823 0.165 0.533
O 0.295 0.741 0.965
O 0.296 0.170 0.531
O 0.819 0.014 0.785
O 0.827 0.432 0.723
O 0.306 0.013 0.785
O 0.298 0.433 0.723
O 0.063 0.160 0.660
O 0.062 0.724 0.832
O 0.561 0.188 0.663
O 0.562 0.745 0.812
O 0.317 0.807 0.633
O 0.316 0.372 0.886
O 0.563 0.989 0.917
O 0.564 0.429 0.563
O 0.061 0.457 0.587
O 0.063 0.021 0.909
O 0.810 0.372 0.886
O 0.808 0.807 0.634
O 0.834 0.727 0.477
O 0.808 0.169 0.047
O 0.292 0.723 0.476
O 0.316 0.171 0.046
O 0.828 0.945 0.279
O 0.825 0.504 0.203
O 0.298 0.941 0.278
O 0.306 0.508 0.202
O 0.065 0.209 0.173
O 0.069 0.680 0.344
O 0.562 0.235 0.184
O 0.575 0.696 0.343
O 0.319 0.838 0.122
O 0.311 0.334 0.375
O 0.554 0.973 0.413
O 0.565 0.448 0.061
O 0.064 0.460 0.069
O 0.058 0.984 0.410
O 0.814 0.334 0.376
O 0.807 0.836 0.123
Er has 6 to 8 O at 2.12–2.54 Å; Cr has 6 O at 1.77–2.07 Å; In has 5 or 6 O at 2.05–2.43 Å.
Volume 11.96 Å³/atom. Energy +7.6 meV/atom.

S18, with 64 atoms in the cell that was calculated:
P1; a 5.862, b 7.767, c 16.806, α 90.5, β 90.2, γ 90.3
Er 0.000 0.666 0.072
Er 0.999 0.103 0.172
Er 0.992 0.374 0.413
Er 0.995 0.802 0.323
Er 0.003 0.618 0.586
Er 0.994 0.331 0.928
Er 0.995 0.900 0.826
Er 0.498 0.366 0.572
Cr 0.237 0.992 0.499
Cr 0.755 0.458 0.240
Cr 0.253 0.453 0.243
Cr 0.743 0.995 0.999
Cr 0.250 0.002 0.000
Cr 0.745 0.545 0.757
Cr 0.239 0.543 0.759
Cr 0.757 0.994 0.506
In 0.496 0.622 0.425
In 0.501 0.092 0.341
In 0.498 0.855 0.183
In 0.493 0.390 0.077
In 0.996 0.197 0.679
In 0.499 0.610 0.921
In 0.496 0.149 0.816
In 0.491 0.903 0.661
O 0.254 0.969 0.261
O 0.748 0.505 0.498
O 0.222 0.332 0.152
O 0.768 0.893 0.101
O 0.749 0.163 0.424
O 0.235 0.590 0.339
O 0.757 0.584 0.340
O 0.254 0.166 0.428
O 0.000 0.313 0.281
O 0.004 0.869 0.450
O 0.229 0.890 0.101
O 0.749 0.317 0.156
O 0.991 0.148 0.032
O 0.992 0.613 0.207
O 0.501 0.588 0.185
O 0.486 0.139 0.031
O 0.742 0.969 0.260
O 0.247 0.501 0.997
O 0.493 0.337 0.285
O 0.498 0.887 0.437
O 0.247 0.038 0.737
O 0.746 0.499 0.001
O 0.230 0.406 0.660
O 0.743 0.826 0.576
O 0.763 0.108 0.897
O 0.247 0.688 0.841
O 0.762 0.677 0.844
O 0.227 0.105 0.897
O 0.999 0.392 0.796
O 0.002 0.849 0.967
O 0.244 0.829 0.580
O 0.764 0.402 0.661
O 0.990 0.122 0.555
O 0.994 0.685 0.718
O 0.499 0.652 0.710
O 0.496 0.094 0.564
O 0.741 0.035 0.736
O 0.246 0.501 0.497
O 0.494 0.414 0.815
O 0.506 0.859 0.969
Er has 5 to 8 O at 2.12–2.54 Å; Cr has 6 O at 1.77–2.07 Å; In has 5 or 6 O at 2.06–2.47 Å.
Volume 11.96 Å³/atom. Energy +7.6 meV/atom.

S19, with 64 atoms in the cell that was calculated:
P-1; a 5.849, b 7.789, c 16.835, α 89.9, β 89.9, γ 89.7
Er 2i 0.504 0.408 0.659
Er 2i 0.002 0.882 0.414
Er 2i 0.000 0.407 0.827
Er 2i 0.001 0.832 0.929
Cr 2i 0.237 0.503 0.503
Cr 2i 0.248 0.046 0.759
Cr 2i 0.754 0.046 0.759
Cr 2i 0.254 0.496 0.999
In 2i 0.500 0.875 0.575
In 2i 0.500 0.654 0.817
In 2i 0.001 0.703 0.678
In 2i 0.501 0.888 0.078
O 2i 0.749 0.673 0.428
O 2i 0.753 0.189 0.842
O 2i 0.242 0.668 0.424
O 2i 0.241 0.186 0.843
O 2i 0.765 0.907 0.660
O 2i 0.236 0.906 0.660
O 2i 0.000 0.187 0.717
O 2i 0.006 0.621 0.556
O 2i 0.499 0.149 0.710
O 2i 0.499 0.609 0.562
O 2i 0.249 0.545 0.740
O 2i 0.256 0.000 0.500
O 2i 0.501 0.918 0.818
O 2i 0.000 0.897 0.796
O 2i 0.753 0.546 0.739
O 2i 0.768 0.609 0.898
O 2i 0.233 0.611 0.899
O 2i 0.005 0.648 0.033
O 2i 0.510 0.640 0.031
O 2i 0.250 0.999 0.000
Er has 6 to 8 O at 2.12–2.52 Å; Cr has 6 O at 1.78–2.08 Å; In has 5 or 6 O at 2.06–2.50 Å.
Volume 11.98 Å³/atom. Energy +7.7 meV/atom.

S92, with 64 atoms in the cell that was calculated:
P1; a 5.790, b 7.774, c 17.002, α 87.4, β 89.9, γ 89.9
Er 0.946 0.458 0.944
Er 0.947 0.074 0.550
Er 0.444 0.719 0.961
Er 0.943 0.758 0.790
Er 0.446 0.588 0.291
Er 0.947 0.506 0.450
Er 0.944 0.060 0.038
Er 0.944 0.850 0.310
Cr 0.690 0.108 0.872
Cr 0.700 0.709 0.618
Cr 0.190 0.110 0.871
Cr 0.192 0.709 0.618
Cr 0.686 0.179 0.379
Cr 0.702 0.645 0.129
Cr 0.198 0.186 0.375
Cr 0.191 0.659 0.128
In 0.446 0.062 0.710
In 0.444 0.513 0.796
In 0.444 0.321 0.560
In 0.945 0.346 0.705
In 0.447 0.997 0.193
In 0.442 0.315 0.055
In 0.446 0.784 0.456
In 0.942 0.249 0.210
O 0.185 0.234 0.967
O 0.195 0.860 0.537
O 0.702 0.238 0.967
O 0.699 0.859 0.536
O 0.187 0.979 0.789
O 0.177 0.554 0.715
O 0.706 0.983 0.788
O 0.712 0.554 0.715
O 0.945 0.843 0.660
O 0.944 0.267 0.832
O 0.446 0.808 0.669
O 0.442 0.246 0.816
O 0.694 0.203 0.639
O 0.690 0.621 0.873
O 0.444 0.988 0.919
O 0.446 0.585 0.561
O 0.947 0.564 0.580
O 0.941 0.964 0.917
O 0.198 0.622 0.873
O 0.196 0.203 0.640
O 0.178 0.278 0.480
O 0.450 0.807 0.090
O 0.712 0.282 0.478
O 0.682 0.544 0.033
O 0.182 0.082 0.279
O 0.935 0.509 0.170
O 0.707 0.086 0.278
O 0.680 0.772 0.223
O 0.957 0.791 0.089
O 0.939 0.339 0.340
O 0.211 0.767 0.224
O 0.432 0.330 0.346
O 0.690 0.159 0.124
O 0.697 0.673 0.383
O 0.454 0.037 0.407
O 0.441 0.501 0.167
O 0.211 0.538 0.033
O 0.949 0.033 0.412
O 0.195 0.675 0.383
O 0.198 0.158 0.126
Er has 6 to 8 O at 2.18–2.54 Å; Cr has 6 O at 1.76–2.03 Å; In has 5 to 7 O at 2.05–2.44 Å.
Volume 11.95 Å³/atom. Energy +13.5 meV/atom.
By those neighbours, the Er polyhedra share corners and edges with one another and form sheets; the Cr polyhedra share edges with one another and form chains; the In polyhedra share corners and edges with one another and form chains. All the bonds between cations and anions together form a three-dimensional network.

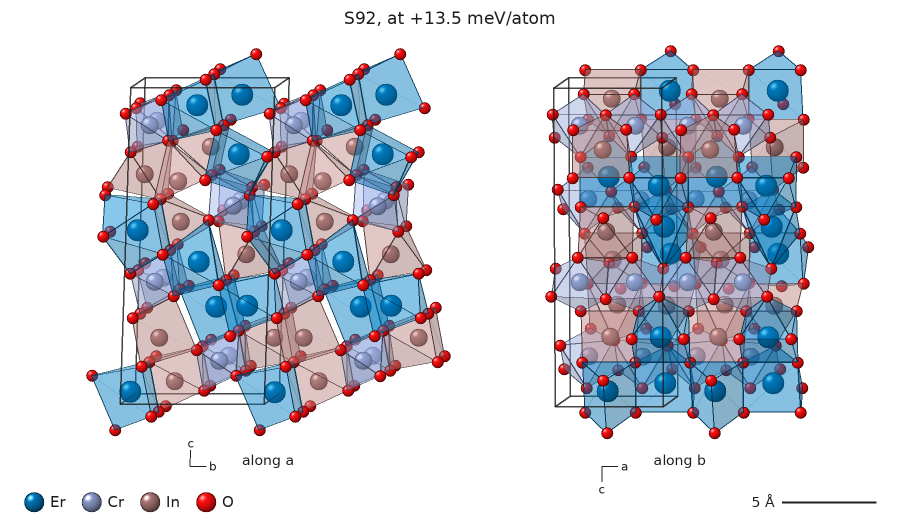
S92, at +13.5 meV/atom, seen along a (left) and along b (right), with its conventional cell outlined. Polyhedra are drawn round Er, Cr and In.

S102, with 64 atoms in the cell that was calculated:
P1; a 5.790, b 7.782, c 17.041, α 93.8, β 90.1, γ 90.2
Er 0.997 0.405 0.086
Er 0.999 0.818 0.184
Er 0.005 0.614 0.415
Er 0.999 0.162 0.323
Er 0.995 0.384 0.585
Er 0.996 0.837 0.677
Er 0.000 0.593 0.914
Er 0.000 0.180 0.816
Cr 0.759 0.999 0.497
Cr 0.256 0.476 0.246
Cr 0.740 0.489 0.249
Cr 0.244 0.005 0.002
Cr 0.753 0.994 0.998
Cr 0.256 0.522 0.753
Cr 0.741 0.509 0.751
Cr 0.240 0.000 0.503
In 0.500 0.363 0.428
In 0.494 0.886 0.336
In 0.499 0.070 0.167
In 0.499 0.666 0.066
In 0.499 0.333 0.934
In 0.497 0.929 0.833
In 0.504 0.112 0.664
In 0.498 0.635 0.571
O 0.741 0.992 0.258
O 0.252 0.498 0.500
O 0.758 0.585 0.152
O 0.269 0.893 0.095
O 0.240 0.834 0.415
O 0.766 0.384 0.346
O 0.232 0.389 0.346
O 0.743 0.826 0.422
O 0.002 0.637 0.283
O 0.990 0.127 0.453
O 0.009 0.141 0.037
O 0.237 0.589 0.153
O 0.988 0.858 0.963
O 0.991 0.326 0.212
O 0.486 0.331 0.211
O 0.729 0.897 0.097
O 0.253 0.995 0.255
O 0.745 0.500 0.000
O 0.508 0.627 0.284
O 0.498 0.101 0.439
O 0.743 0.003 0.745
O 0.254 0.499 0.000
O 0.765 0.614 0.653
O 0.257 0.173 0.578
O 0.268 0.100 0.903
O 0.760 0.414 0.847
O 0.239 0.409 0.847
O 0.496 0.843 0.959
O 0.994 0.672 0.788
O 0.728 0.107 0.904
O 0.761 0.163 0.585
O 0.231 0.610 0.653
O 0.010 0.871 0.547
O 0.002 0.362 0.717
O 0.507 0.371 0.716
O 0.501 0.897 0.561
O 0.255 0.007 0.742
O 0.746 0.500 0.500
O 0.487 0.667 0.789
O 0.502 0.156 0.041
Er has 6 or 7 O at 2.17–2.49 Å; Cr has 6 O at 1.80–2.05 Å; In has 5 to 7 O at 2.06–2.36 Å.
Volume 11.97 Å³/atom. Energy +14.1 meV/atom.
By those neighbours, the Er polyhedra share corners and edges with one another and form sheets; the Cr polyhedra share edges with one another and form chains; the In polyhedra share corners and edges with one another and form sheets. All the bonds between cations and anions together form a three-dimensional network.

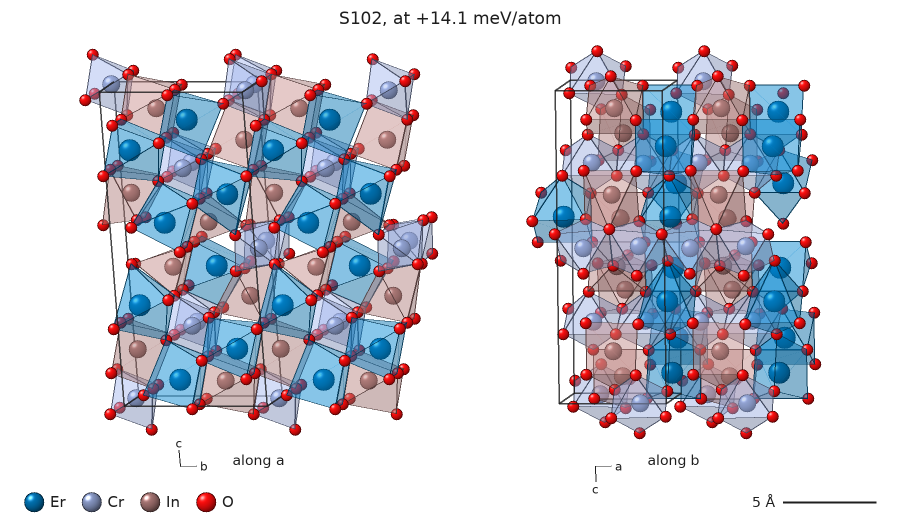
S102, at +14.1 meV/atom, seen along a (left) and along b (right), with its conventional cell outlined. Polyhedra are drawn round Er, Cr and In.

S168, with 16 atoms in the cell that was calculated:
C2; a 11.006, b 5.750, c 6.207, α 90.0, β 96.2, γ 90.0
Er 4c 0.343 0.300 0.463
Cr 4c 0.243 0.031 0.998
In 4c 0.046 0.301 0.260
O 4c 0.356 0.299 0.087
O 4c 0.377 0.791 0.061
O 4c 0.295 0.554 0.714
O 4c 0.202 0.547 0.281
O 2b 0.000 0.057 0.500
O 2b 0.000 0.544 0.500
Er has 7 O at 2.24–2.35 Å; Cr has 6 O at 1.77–2.02 Å; In has 6 O at 2.12–2.24 Å.
Volume 12.20 Å³/atom. Energy +16.7 meV/atom.
By those neighbours, the Er polyhedra share edges with one another and form sheets; the Cr polyhedra share edges with one another and form chains; the In polyhedra share edges with one another and form chains. All the bonds between cations and anions together form a three-dimensional network.

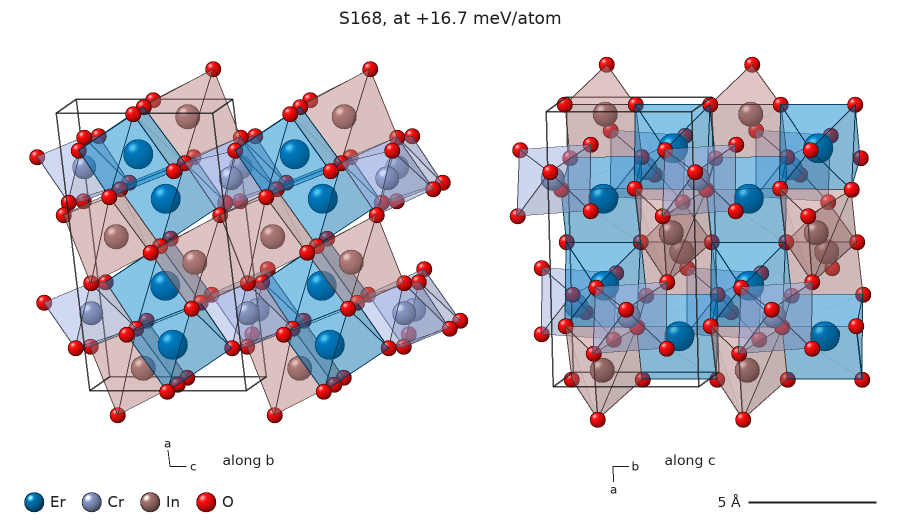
S168, at +16.7 meV/atom, seen along b (left) and along c (right), with its conventional cell outlined. Polyhedra are drawn round Er, Cr and In.

S170, with 32 atoms in the cell that was calculated:
P21/c; a 7.783, b 5.780, c 11.022, α 90.0, β 129.3, γ 90.0
Er 4e 0.463 0.499 0.636
Cr 4e 0.002 0.242 0.494
In 4e 0.245 0.496 0.830
O 4e 0.077 0.501 0.419
O 4e 0.284 0.264 0.693
O 4e 0.714 0.266 0.311
O 4e 0.919 0.989 0.571
O 4e 0.505 0.258 0.003
Er has 7 O at 2.25–2.37 Å; Cr has 6 O at 1.81–2.06 Å; In has 6 O at 2.14–2.26 Å.
Volume 11.99 Å³/atom. Energy +16.7 meV/atom.
By those neighbours, the Er polyhedra share edges with one another and form sheets; the Cr polyhedra share edges with one another and form chains; the In polyhedra share edges with one another and form isolated groups. All the bonds between cations and anions together form a three-dimensional network.

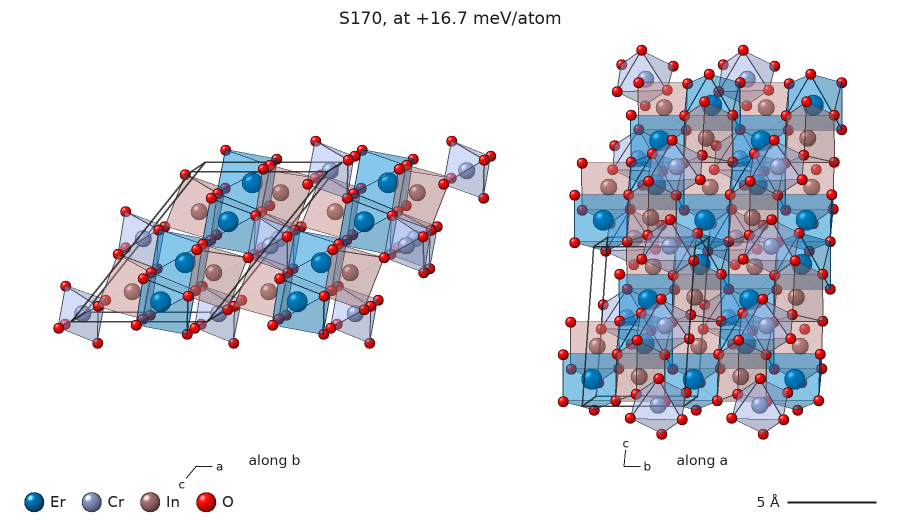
S170, at +16.7 meV/atom, seen along b (left) and along a (right), with its conventional cell outlined. Polyhedra are drawn round Er, Cr and In.

The lowest state's formation energy from the elements is -2.559 eV per atom. It lies at +33.2 meV/atom against the lowest mixture of the competing phases that were tried. At 0 K in this potential, ErCrInO5 is unstable against decomposition into ErCrO3, ErCrO4 and In2O3. In this potential, at 100, 200, 300, 450 and 600 K ErCrInO5 is unstable, and would split into ErCrO3, ErCrO4 and In2O3; at 750 and 900 K it is unstable, and would split into ErCrO3, In2O3 and O2 gas.
